# Local structure and the atoms' vibrations: Ra2HoIn2I13, polymorph S1

The nominal charges in Ra2HoIn2I13 are Ra +2, Ho +3, In +3 and I -1.

The potential here is PET-MAD (pet-mad-s v1.6.0), an open one that learned r²SCAN and covers these elements. It has no spin–orbit coupling, and no bar covers that. Ra is given a mass of 226.03, and the heat and damage of radioactive decay are left out.

Total scattering and X-ray absorption fine structure see distances between atoms, blurred by vibration. Neighbours tend to move together, so the blur is less than their separate motions would give. For two atoms joined by the unit vector d, the mean square relative displacement is σ² = d·U₁·d + d·U₂·d − 2⟨(d·u₁)(d·u₂)⟩, where U is an atom's own mean square displacement and the last term is summed over all the phonons with their phases.

## Polymorph S1

The phonons are PET-MAD's, from a supercell of 144 atoms and a mesh of 8×10×6 wave vectors. Distances are those of its static structure, with no thermal expansion.

### Near contacts

Each row is a set of contacts that symmetry makes equal, in the first shell of its two elements. Two elements are listed if their shortest distance is within 1.25 times the larger of their nearest-neighbour distances. A shell ends at the widest gap in their distances that begins within 1.35 times the shortest. σ² is in Å². The last column is the share of the two atoms' separate motion at 300 K that their moving together removes.

| Pair | Length (Å) | In the primitive cell | σ² at 20 K | σ² at 100 K | σ² at 200 K | σ² at 300 K | σ² at 450 K | σ² at 600 K | Correlation |
| --- | --- | --- | --- | --- | --- | --- | --- | --- | --- |
| In–I | 2.676 | 1 | 0.0014 | 0.0016 | 0.0024 | 0.0033 | 0.0048 | 0.0063 | 96% |
| In–I | 2.677 | 1 | 0.0014 | 0.0016 | 0.0024 | 0.0033 | 0.0048 | 0.0063 | 96% |
| In–I | 2.724 | 1 | 0.0015 | 0.0019 | 0.0029 | 0.0040 | 0.0058 | 0.0077 | 94% |
| In–I | 2.725 | 1 | 0.0016 | 0.0019 | 0.0029 | 0.0040 | 0.0059 | 0.0077 | 94% |
| In–I | 2.732 | 1 | 0.0016 | 0.0020 | 0.0030 | 0.0043 | 0.0063 | 0.0083 | 94% |
| In–I | 2.734 | 1 | 0.0016 | 0.0020 | 0.0030 | 0.0043 | 0.0063 | 0.0083 | 94% |
| In–I | 2.741 | 1 | 0.0016 | 0.0020 | 0.0031 | 0.0044 | 0.0065 | 0.0085 | 95% |
| In–I | 2.744 | 1 | 0.0016 | 0.0020 | 0.0031 | 0.0044 | 0.0065 | 0.0086 | 94% |
| In–I | 2.748 | 1 | 0.0017 | 0.0020 | 0.0032 | 0.0045 | 0.0066 | 0.0088 | 94% |
| In–I | 2.749 | 1 | 0.0017 | 0.0021 | 0.0032 | 0.0046 | 0.0067 | 0.0088 | 93% |
| In–I | 2.755 | 1 | 0.0017 | 0.0021 | 0.0033 | 0.0047 | 0.0069 | 0.0091 | 94% |
| In–I | 2.756 | 1 | 0.0017 | 0.0021 | 0.0034 | 0.0048 | 0.0070 | 0.0092 | 94% |
| In–I | 2.824 | 1 | 0.0020 | 0.0028 | 0.0046 | 0.0066 | 0.0098 | 0.0129 | 93% |
| In–I | 2.824 | 1 | 0.0020 | 0.0028 | 0.0046 | 0.0066 | 0.0098 | 0.0130 | 92% |
| In–I | 2.839 | 1 | 0.0021 | 0.0028 | 0.0048 | 0.0069 | 0.0101 | 0.0134 | 92% |
| In–I | 2.840 | 1 | 0.0021 | 0.0028 | 0.0047 | 0.0068 | 0.0101 | 0.0134 | 91% |
| Ho–I | 3.011 | 1 | 0.0020 | 0.0032 | 0.0056 | 0.0081 | 0.0121 | 0.0160 | 87% |
| Ho–I | 3.012 | 1 | 0.0020 | 0.0031 | 0.0054 | 0.0079 | 0.0117 | 0.0155 | 85% |
| Ho–I | 3.013 | 1 | 0.0020 | 0.0032 | 0.0055 | 0.0080 | 0.0119 | 0.0158 | 85% |
| Ho–I | 3.013 | 1 | 0.0021 | 0.0032 | 0.0056 | 0.0082 | 0.0122 | 0.0161 | 88% |
| Ho–I | 3.050 | 1 | 0.0022 | 0.0035 | 0.0062 | 0.0090 | 0.0134 | 0.0178 | 84% |
| Ho–I | 3.052 | 1 | 0.0022 | 0.0035 | 0.0062 | 0.0091 | 0.0135 | 0.0180 | 85% |
| Ho–I | 3.063 | 1 | 0.0022 | 0.0036 | 0.0064 | 0.0094 | 0.0139 | 0.0185 | 83% |
| Ho–I | 3.067 | 1 | 0.0022 | 0.0037 | 0.0065 | 0.0096 | 0.0142 | 0.0189 | 82% |
| Ho–I | 3.068 | 1 | 0.0022 | 0.0037 | 0.0065 | 0.0095 | 0.0141 | 0.0188 | 83% |
| Ho–I | 3.070 | 1 | 0.0022 | 0.0037 | 0.0066 | 0.0096 | 0.0143 | 0.0190 | 83% |
| Ho–I | 3.139 | 1 | 0.0024 | 0.0041 | 0.0075 | 0.0110 | 0.0163 | 0.0217 | 83% |
| Ho–I | 3.140 | 1 | 0.0024 | 0.0042 | 0.0076 | 0.0112 | 0.0166 | 0.0221 | 83% |
| Ra–I | 3.458 | 1 | 0.0028 | 0.0056 | 0.0106 | 0.0156 | 0.0233 | 0.0310 | 77% |
| Ra–I | 3.463 | 1 | 0.0028 | 0.0058 | 0.0109 | 0.0161 | 0.0240 | 0.0320 | 77% |
| Ra–I | 3.540 | 1 | 0.0031 | 0.0071 | 0.0135 | 0.0200 | 0.0298 | 0.0397 | 70% |
| Ra–I | 3.552 | 1 | 0.0032 | 0.0074 | 0.0140 | 0.0208 | 0.0311 | 0.0414 | 69% |
| Ra–I | 3.563 | 1 | 0.0031 | 0.0070 | 0.0133 | 0.0197 | 0.0294 | 0.0391 | 73% |
| Ra–I | 3.568 | 1 | 0.0031 | 0.0070 | 0.0132 | 0.0196 | 0.0292 | 0.0389 | 73% |
| Ra–I | 3.594 | 1 | 0.0034 | 0.0083 | 0.0159 | 0.0236 | 0.0353 | 0.0470 | 71% |
| Ra–I | 3.602 | 1 | 0.0035 | 0.0088 | 0.0169 | 0.0251 | 0.0375 | 0.0499 | 70% |
| Ra–I | 3.641 | 1 | 0.0038 | 0.0098 | 0.0189 | 0.0282 | 0.0421 | 0.0561 | 65% |
| Ra–I | 3.671 | 1 | 0.0041 | 0.0112 | 0.0217 | 0.0324 | 0.0484 | 0.0645 | 62% |
| Ra–I | 3.689 | 1 | 0.0040 | 0.0105 | 0.0203 | 0.0303 | 0.0453 | 0.0603 | 59% |
| Ra–I | 3.693 | 1 | 0.0042 | 0.0117 | 0.0226 | 0.0337 | 0.0504 | 0.0671 | 72% |
| Ra–I | 3.693 | 1 | 0.0038 | 0.0101 | 0.0195 | 0.0291 | 0.0435 | 0.0580 | 52% |
| Ra–I | 3.694 | 1 | 0.0041 | 0.0111 | 0.0214 | 0.0319 | 0.0477 | 0.0636 | 74% |
| Ra–I | 3.695 | 1 | 0.0042 | 0.0115 | 0.0223 | 0.0332 | 0.0496 | 0.0661 | 58% |
| Ra–I | 3.698 | 1 | 0.0043 | 0.0123 | 0.0238 | 0.0355 | 0.0531 | 0.0708 | 47% |
| Ra–I | 3.706 | 1 | 0.0039 | 0.0105 | 0.0203 | 0.0303 | 0.0452 | 0.0603 | 51% |
| Ra–I | 3.717 | 1 | 0.0043 | 0.0124 | 0.0240 | 0.0358 | 0.0535 | 0.0713 | 46% |
| Ra–I | 3.724 | 1 | 0.0044 | 0.0125 | 0.0243 | 0.0363 | 0.0542 | 0.0723 | 61% |
| Ra–I | 3.728 | 1 | 0.0046 | 0.0134 | 0.0261 | 0.0389 | 0.0582 | 0.0775 | 59% |
| Ra–I | 3.753 | 1 | 0.0042 | 0.0118 | 0.0228 | 0.0340 | 0.0508 | 0.0677 | 53% |
| Ra–I | 3.754 | 1 | 0.0041 | 0.0116 | 0.0225 | 0.0335 | 0.0501 | 0.0667 | 54% |
| Ra–I | 3.802 | 1 | 0.0045 | 0.0133 | 0.0258 | 0.0386 | 0.0577 | 0.0769 | 47% |
| Ra–I | 3.804 | 1 | 0.0049 | 0.0149 | 0.0290 | 0.0433 | 0.0649 | 0.0864 | 41% |
| Ra–I | 3.811 | 1 | 0.0046 | 0.0135 | 0.0262 | 0.0391 | 0.0585 | 0.0779 | 45% |
| Ra–I | 3.819 | 1 | 0.0053 | 0.0169 | 0.0330 | 0.0492 | 0.0737 | 0.0982 | 38% |
| Ra–I | 3.838 | 1 | 0.0049 | 0.0148 | 0.0288 | 0.0431 | 0.0645 | 0.0859 | 49% |
| Ra–I | 3.844 | 1 | 0.0049 | 0.0151 | 0.0295 | 0.0440 | 0.0659 | 0.0877 | 48% |
| Ra–I | 3.882 | 1 | 0.0053 | 0.0168 | 0.0329 | 0.0492 | 0.0737 | 0.0981 | 57% |
| Ra–I | 3.882 | 1 | 0.0052 | 0.0164 | 0.0320 | 0.0478 | 0.0716 | 0.0954 | 60% |
| Ra–I | 3.948 | 1 | 0.0064 | 0.0220 | 0.0433 | 0.0648 | 0.0971 | 0.1294 | 30% |
| Ra–I | 3.974 | 1 | 0.0065 | 0.0226 | 0.0445 | 0.0665 | 0.0996 | 0.1328 | 29% |

Where a shell is narrow, a measurement sees its thermal σ² and the static variance of its lengths added together. By kind, and split at any gap of over 0.2 Å, these are:

| Pair | Contacts in the primitive cell | Mean length (Å) | Static variance (Å²) | Thermal σ² at 20 K (Å²) | At 300 K | Range of lengths (Å) | Range of σ² at 300 K |
| --- | --- | --- | --- | --- | --- | --- | --- |
| In–I | 16 | 2.756 | 0.0025 | 0.0017 | 0.0049 | 2.676 to 2.840 | 0.0033 to 0.0069 |
| Ho–I | 12 | 3.058 | 0.0018 | 0.0022 | 0.0092 | 3.011 to 3.140 | 0.0079 to 0.0112 |
| Ra–I | 32 | 3.712 | 0.0161 | 0.0042 | 0.0347 | 3.458 to 3.974 | 0.0156 to 0.0665 |

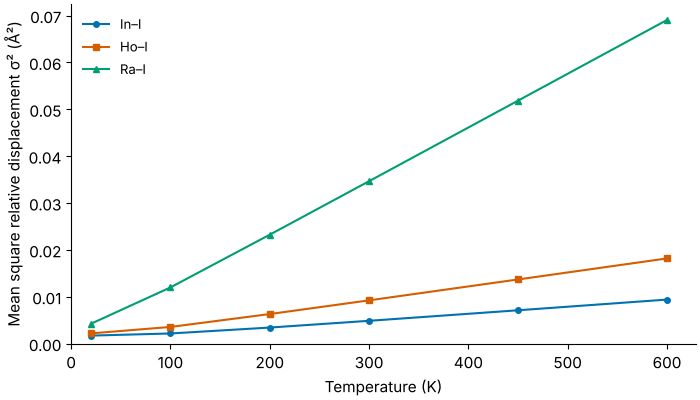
The mean σ² of each kind of near contact in S1. A stiff bond has a small value that rises slowly.

### Pair distribution

Every pair within 13.5 Å adds a Gaussian of variance σ² at its distance. With ρᵢⱼ(r) the pairs of two elements per Å and per atom, each counted from both of its atoms, ρ the atoms per Å³ and w an element's weight, G(r) = Σ wᵢ·wⱼ·ρᵢⱼ(r)/(⟨w⟩²·r) − 4πr·ρ. Here ρ = 1/48.879. For X-rays w is taken as the atomic number, and for neutrons it is the natural element's scattering length in pymatgen's table. At 300 K, in 1/Å²:

| r (Å) | X-rays | neutrons |
| --- | --- | --- |
| 1.20 | −0.31 | −0.31 |
| 1.30 | −0.33 | −0.33 |
| 1.40 | −0.36 | −0.36 |
| 1.50 | −0.39 | −0.39 |
| 1.60 | −0.41 | −0.41 |
| 1.70 | −0.44 | −0.44 |
| 1.80 | −0.46 | −0.46 |
| 1.90 | −0.49 | −0.49 |
| 2.00 | −0.51 | −0.51 |
| 2.10 | −0.54 | −0.54 |
| 2.20 | −0.57 | −0.57 |
| 2.30 | −0.59 | −0.59 |
| 2.40 | −0.62 | −0.62 |
| 2.50 | −0.64 | −0.64 |
| 2.60 | −0.45 | −0.50 |
| 2.70 | 0.42 | 0.19 |
| 2.80 | 0.25 | 0.07 |
| 2.90 | −0.17 | −0.18 |
| 3.00 | 0.09 | 0.21 |
| 3.10 | 0.01 | 0.13 |
| 3.20 | −0.44 | −0.38 |
| 3.30 | −0.56 | −0.53 |
| 3.40 | −0.30 | −0.25 |
| 3.50 | 0.08 | 0.17 |
| 3.60 | 0.35 | 0.46 |
| 3.70 | 0.45 | 0.55 |
| 3.80 | 0.42 | 0.49 |
| 3.90 | 0.35 | 0.39 |
| 4.00 | 0.33 | 0.33 |
| 4.10 | 0.44 | 0.41 |
| 4.20 | 0.67 | 0.64 |
| 4.30 | 0.91 | 0.90 |
| 4.40 | 0.96 | 0.96 |
| 4.50 | 0.78 | 0.76 |
| 4.60 | 0.51 | 0.47 |
| 4.70 | 0.25 | 0.21 |
| 4.80 | 0.02 | −0.01 |
| 4.90 | −0.17 | −0.18 |
| 5.00 | −0.31 | −0.32 |
| 5.10 | −0.42 | −0.43 |
| 5.20 | −0.53 | −0.53 |
| 5.30 | −0.64 | −0.65 |
| 5.40 | −0.72 | −0.75 |
| 5.50 | −0.75 | −0.78 |
| 5.60 | −0.73 | −0.74 |
| 5.70 | −0.67 | −0.67 |
| 5.80 | −0.59 | −0.57 |
| 5.90 | −0.48 | −0.46 |
| 6.00 | −0.35 | −0.33 |
| 6.10 | −0.22 | −0.22 |
| 6.20 | −0.12 | −0.12 |
| 6.30 | 0.01 | 0.00 |
| 6.40 | 0.20 | 0.19 |
| 6.50 | 0.41 | 0.41 |
| 6.60 | 0.57 | 0.57 |
| 6.70 | 0.65 | 0.65 |
| 6.80 | 0.64 | 0.64 |
| 6.90 | 0.56 | 0.55 |
| 7.00 | 0.44 | 0.43 |
| 7.10 | 0.32 | 0.31 |
| 7.20 | 0.21 | 0.19 |
| 7.30 | 0.08 | 0.07 |
| 7.40 | −0.06 | −0.08 |
| 7.50 | −0.20 | −0.23 |
| 7.60 | −0.31 | −0.34 |
| 7.70 | −0.34 | −0.38 |
| 7.80 | −0.30 | −0.33 |
| 7.90 | −0.19 | −0.22 |
| 8.00 | −0.03 | −0.06 |

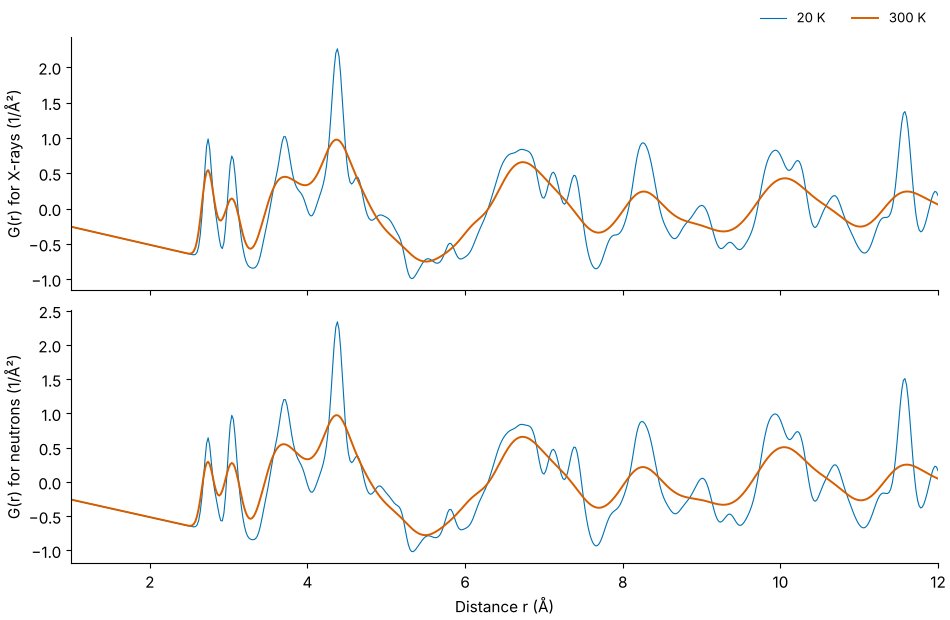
The reduced pair distribution function of S1 at 20 and 300 K, weighted for X-rays and for neutrons. The peaks' widths come from harmonic vibration alone, with no instrument's blur.

### Kinetic energies and isotopes

An atom's kinetic energy K is half of its share of every mode's energy, and its mean force constant is its mass times its mean square angular frequency. K exceeds the classical 3kT/2 by an amount that, when hot, goes as the force constant over the mass, so among one element's sites the stiffest draws the heavy isotopes most. Modes too soft to count elsewhere are given their classical energy here. For a nominal isotope one unit heavier than the element's mean mass m, whether or not it has one, ln β = (K/kT − 3/2)/(m + 1), to first order in the mass. For the first site below at 300 K that is (40.158/25.852 − 1.5)/(114.82 + 1) = 0.46×10⁻³. Between two phases at equilibrium the difference of their 1000 ln β is the vibrational part of the fractionation, per thousand. In the heaviest elements the nucleus's size matters more.

| Element | Atoms | Nearest neighbour (Å) | K at 20 K (meV) | K at 300 K | K at 600 K | Force constant (N/m) | 1000 ln β at 300 K | At 600 K |
| --- | --- | --- | --- | --- | --- | --- | --- | --- |
| In | 1 | 2.724 | 11.239 | 40.158 | 78.252 | 127 | 0.46 | 0.12 |
| In | 1 | 2.677 | 11.299 | 40.195 | 78.271 | 131 | 0.47 | 0.12 |
| In | 1 | 2.725 | 11.229 | 40.156 | 78.251 | 127 | 0.46 | 0.12 |
| In | 1 | 2.676 | 11.310 | 40.197 | 78.272 | 131 | 0.47 | 0.12 |
| I | 1 | 2.749 | 6.268 | 39.242 | 77.790 | 47 | 0.14 | 0.04 |
| I | 1 | 3.012 | 6.055 | 39.137 | 77.736 | 36 | 0.11 | 0.03 |
| I | 1 | 3.067 | 5.687 | 39.080 | 77.707 | 30 | 0.09 | 0.02 |
| I | 1 | 3.050 | 6.166 | 39.131 | 77.733 | 36 | 0.11 | 0.03 |
| I | 1 | 3.068 | 6.212 | 39.135 | 77.735 | 36 | 0.11 | 0.03 |
| I | 1 | 2.724 | 6.705 | 39.327 | 77.832 | 56 | 0.17 | 0.04 |
| I | 1 | 2.748 | 6.313 | 39.248 | 77.793 | 48 | 0.14 | 0.04 |
| I | 1 | 2.725 | 6.738 | 39.330 | 77.834 | 56 | 0.17 | 0.04 |
| I | 1 | 2.677 | 6.571 | 39.334 | 77.836 | 57 | 0.17 | 0.04 |
| I | 1 | 3.011 | 6.165 | 39.144 | 77.740 | 37 | 0.11 | 0.03 |
| I | 1 | 2.839 | 6.606 | 39.231 | 77.783 | 46 | 0.14 | 0.03 |
| I | 1 | 2.741 | 6.722 | 39.304 | 77.821 | 53 | 0.16 | 0.04 |
| I | 1 | 2.824 | 6.494 | 39.225 | 77.780 | 45 | 0.14 | 0.03 |
| I | 1 | 2.756 | 6.234 | 39.235 | 77.786 | 46 | 0.14 | 0.03 |
| I | 1 | 3.063 | 5.659 | 39.079 | 77.707 | 30 | 0.09 | 0.02 |
| I | 1 | 3.013 | 6.052 | 39.136 | 77.735 | 36 | 0.11 | 0.03 |
| I | 1 | 3.052 | 6.154 | 39.130 | 77.732 | 35 | 0.11 | 0.03 |
| I | 1 | 3.070 | 6.147 | 39.128 | 77.731 | 35 | 0.11 | 0.03 |
| I | 1 | 2.732 | 6.140 | 39.233 | 77.785 | 46 | 0.14 | 0.03 |
| I | 1 | 2.755 | 6.271 | 39.240 | 77.788 | 47 | 0.14 | 0.04 |
| I | 1 | 2.734 | 6.131 | 39.231 | 77.784 | 46 | 0.14 | 0.03 |
| I | 1 | 2.676 | 6.647 | 39.342 | 77.840 | 57 | 0.17 | 0.04 |
| I | 1 | 3.013 | 6.155 | 39.142 | 77.739 | 37 | 0.11 | 0.03 |
| I | 1 | 2.840 | 6.606 | 39.231 | 77.783 | 46 | 0.14 | 0.03 |
| I | 1 | 2.744 | 6.731 | 39.304 | 77.821 | 53 | 0.16 | 0.04 |
| I | 1 | 2.824 | 6.560 | 39.233 | 77.784 | 46 | 0.14 | 0.03 |
| Ho | 1 | 3.011 | 8.881 | 39.559 | 77.948 | 103 | 0.18 | 0.05 |
| Ho | 1 | 3.013 | 8.808 | 39.546 | 77.942 | 101 | 0.18 | 0.04 |
| Ra | 1 | 3.552 | 4.979 | 38.988 | 77.661 | 38 | 0.04 | 0.01 |
| Ra | 1 | 3.463 | 4.983 | 38.992 | 77.663 | 38 | 0.04 | 0.01 |
| Ra | 1 | 3.458 | 4.988 | 38.993 | 77.664 | 39 | 0.04 | 0.01 |
| Ra | 1 | 3.540 | 4.902 | 38.980 | 77.657 | 36 | 0.03 | 0.01 |

## Limits

As a test, six supercells were drawn from the harmonic phonons' own distribution of displacements, with zero-point motion. This is the rms force that the harmonic constants miss in them, as a share of the whole, at the first of 100, 300 and 600 K where it passes 40%. A large share need not shift an element's mean frequency much.

| T (K) | All atoms of S1 | In | I | Ho | Ra |
| --- | --- | --- | --- | --- | --- |
| 300 | 35% | 32% | 35% | 38% | 46% |
| 600 | 54% | 49% | 54% | 49% | 65% |

The motion is harmonic, so the peaks are symmetric. These values have no error bar of their own. With the force constants interpolated between the supercell's own wave vectors, S1 has imaginary modes down to 0.02i THz, which are left out of any sum that meets them. They may be artefacts of that interpolation. In S1 54% of the rms force at 600 K isn't harmonic, so its values at that temperature and above are rough. For Ra in S1 46% of the rms force isn't harmonic at 300 K, so that element's motion is rough from there. No separate long-range electric term is added to the phonons, so the splitting of longitudinal from transverse optical modes is missing at Γ and rough near it. Neutrons are strongly absorbed by natural In, and that absorption is left out.
